# Local structure and the atoms' vibrations: Lu9Nb2Tl, polymorph F3

Lu9Nb2Tl is treated as an alloy, with no charges.

The phonons here are calculated in the learned interatomic potential that was used for the structure search.

Total scattering and X-ray absorption fine structure see distances between atoms, blurred by vibration. Neighbours tend to move together, so the blur is less than their separate motions would give. For two atoms joined by the unit vector d, the mean square relative displacement is σ² = d·U₁·d + d·U₂·d − 2⟨(d·u₁)(d·u₂)⟩, where U is an atom's own mean square displacement and the last term is summed over all the phonons with their phases.

Polymorph F3 is an ensemble of orderings. This covers ordering F3-1 (Pmm2, 48 atoms) and ordering F3-153 (Pmm2, 48 atoms), which stand for 77% and 21% of its weight at 300 K, each for itself and for any uncalculated orderings that are assigned to it.

## Ordering F3-1

The phonons are the learned potential's, from a supercell of 2688 atoms and a mesh of 16×16×2 wave vectors. Distances are those of its static structure, with no thermal expansion.

### Near contacts

Each row is a set of contacts that symmetry makes equal, in the first shell of its two elements. Two elements are listed if their shortest distance is within 1.25 times the larger of their nearest-neighbour distances. A shell ends at the widest gap in their distances that begins within 1.35 times the shortest. σ² is in Å². The last column is the share of the two atoms' separate motion at 300 K that their moving together removes.

| Pair | Length (Å) | In the primitive cell | σ² at 20 K | σ² at 100 K | σ² at 200 K | σ² at 300 K | σ² at 450 K | σ² at 600 K | Correlation |
| --- | --- | --- | --- | --- | --- | --- | --- | --- | --- |
| Nb–Nb | 2.798 | 2 | 0.0028 | 0.0045 | 0.0079 | 0.0114 | 0.0169 | 0.0225 | 41% |
| Nb–Nb | 2.798 | 2 | 0.0028 | 0.0045 | 0.0079 | 0.0114 | 0.0169 | 0.0225 | 41% |
| Nb–Nb | 2.802 | 2 | 0.0028 | 0.0043 | 0.0074 | 0.0108 | 0.0159 | 0.0211 | 42% |
| Nb–Nb | 2.802 | 2 | 0.0028 | 0.0043 | 0.0074 | 0.0108 | 0.0159 | 0.0211 | 42% |
| Nb–Nb | 2.842 | 2 | 0.0028 | 0.0043 | 0.0075 | 0.0108 | 0.0160 | 0.0213 | 38% |
| Nb–Nb | 2.843 | 2 | 0.0028 | 0.0043 | 0.0075 | 0.0108 | 0.0160 | 0.0212 | 38% |
| Nb–Nb | 2.846 | 2 | 0.0027 | 0.0042 | 0.0071 | 0.0103 | 0.0153 | 0.0202 | 39% |
| Nb–Nb | 2.847 | 2 | 0.0027 | 0.0042 | 0.0071 | 0.0103 | 0.0153 | 0.0202 | 39% |
| Nb–Nb | 2.907 | 2 | 0.0024 | 0.0032 | 0.0052 | 0.0074 | 0.0109 | 0.0144 | 43% |
| Nb–Nb | 2.911 | 2 | 0.0024 | 0.0032 | 0.0053 | 0.0075 | 0.0111 | 0.0146 | 42% |
| Nb–Nb | 2.911 | 2 | 0.0024 | 0.0032 | 0.0053 | 0.0075 | 0.0111 | 0.0146 | 42% |
| Nb–Nb | 2.915 | 2 | 0.0024 | 0.0032 | 0.0053 | 0.0076 | 0.0111 | 0.0147 | 42% |
| Nb–Nb | 3.104 | 1 | 0.0026 | 0.0037 | 0.0062 | 0.0090 | 0.0133 | 0.0176 | 43% |
| Nb–Nb | 3.105 | 1 | 0.0026 | 0.0037 | 0.0062 | 0.0090 | 0.0133 | 0.0176 | 43% |
| Nb–Nb | 3.195 | 1 | 0.0027 | 0.0040 | 0.0067 | 0.0098 | 0.0144 | 0.0191 | 39% |
| Nb–Nb | 3.196 | 1 | 0.0027 | 0.0040 | 0.0067 | 0.0098 | 0.0144 | 0.0191 | 39% |
| Nb–Nb | 3.386 | 4 | 0.0025 | 0.0035 | 0.0058 | 0.0083 | 0.0122 | 0.0162 | 32% |
| Nb–Nb | 3.386 | 4 | 0.0025 | 0.0035 | 0.0058 | 0.0083 | 0.0122 | 0.0162 | 32% |
| Nb–Nb | 3.387 | 4 | 0.0045 | 0.0094 | 0.0175 | 0.0259 | 0.0386 | 0.0513 | −1% |
| Nb–Nb | 3.387 | 4 | 0.0045 | 0.0094 | 0.0175 | 0.0258 | 0.0385 | 0.0513 | −1% |
| Lu–Nb | 3.066 | 2 | 0.0023 | 0.0035 | 0.0061 | 0.0089 | 0.0131 | 0.0174 | 52% |
| Lu–Nb | 3.066 | 2 | 0.0023 | 0.0035 | 0.0061 | 0.0089 | 0.0131 | 0.0174 | 52% |
| Lu–Nb | 3.068 | 2 | 0.0023 | 0.0035 | 0.0062 | 0.0090 | 0.0133 | 0.0176 | 52% |
| Lu–Nb | 3.068 | 2 | 0.0023 | 0.0036 | 0.0062 | 0.0090 | 0.0133 | 0.0177 | 53% |
| Lu–Nb | 3.119 | 2 | 0.0025 | 0.0042 | 0.0074 | 0.0108 | 0.0161 | 0.0213 | 48% |
| Lu–Nb | 3.119 | 2 | 0.0025 | 0.0042 | 0.0074 | 0.0108 | 0.0161 | 0.0213 | 48% |
| Lu–Nb | 3.121 | 2 | 0.0025 | 0.0043 | 0.0076 | 0.0111 | 0.0164 | 0.0218 | 49% |
| Lu–Nb | 3.121 | 2 | 0.0025 | 0.0043 | 0.0076 | 0.0111 | 0.0165 | 0.0218 | 49% |
| Lu–Nb | 3.450 | 1 | 0.0026 | 0.0046 | 0.0082 | 0.0121 | 0.0180 | 0.0239 | 30% |
| Lu–Nb | 3.451 | 1 | 0.0026 | 0.0046 | 0.0083 | 0.0121 | 0.0180 | 0.0239 | 30% |
| Lu–Nb | 3.455 | 1 | 0.0026 | 0.0045 | 0.0081 | 0.0119 | 0.0177 | 0.0236 | 30% |
| Lu–Nb | 3.455 | 1 | 0.0026 | 0.0045 | 0.0082 | 0.0120 | 0.0178 | 0.0236 | 30% |
| Lu–Lu | 3.364 | 2 | 0.0021 | 0.0039 | 0.0071 | 0.0104 | 0.0155 | 0.0206 | 49% |
| Lu–Lu | 3.365 | 2 | 0.0021 | 0.0039 | 0.0071 | 0.0105 | 0.0156 | 0.0208 | 50% |
| Lu–Lu | 3.365 | 2 | 0.0021 | 0.0039 | 0.0071 | 0.0104 | 0.0155 | 0.0206 | 49% |
| Lu–Lu | 3.365 | 2 | 0.0021 | 0.0039 | 0.0071 | 0.0105 | 0.0156 | 0.0208 | 50% |
| Lu–Lu | 3.377 | 2 | 0.0021 | 0.0040 | 0.0073 | 0.0107 | 0.0160 | 0.0212 | 47% |
| Lu–Lu | 3.377 | 2 | 0.0021 | 0.0040 | 0.0073 | 0.0107 | 0.0160 | 0.0212 | 47% |
| Lu–Lu | 3.378 | 2 | 0.0021 | 0.0040 | 0.0073 | 0.0107 | 0.0160 | 0.0212 | 47% |
| Lu–Lu | 3.378 | 2 | 0.0021 | 0.0040 | 0.0072 | 0.0107 | 0.0159 | 0.0211 | 47% |
| Lu–Lu | 3.378 | 2 | 0.0021 | 0.0040 | 0.0073 | 0.0107 | 0.0160 | 0.0213 | 47% |
| Lu–Lu | 3.378 | 2 | 0.0021 | 0.0040 | 0.0072 | 0.0107 | 0.0159 | 0.0211 | 47% |
| Lu–Lu | 3.378 | 2 | 0.0021 | 0.0040 | 0.0072 | 0.0107 | 0.0159 | 0.0211 | 47% |
| Lu–Lu | 3.378 | 2 | 0.0021 | 0.0039 | 0.0072 | 0.0107 | 0.0159 | 0.0211 | 47% |
| Lu–Lu | 3.380 | 2 | 0.0021 | 0.0038 | 0.0070 | 0.0103 | 0.0153 | 0.0204 | 41% |
| Lu–Lu | 3.380 | 2 | 0.0021 | 0.0038 | 0.0070 | 0.0103 | 0.0153 | 0.0204 | 41% |
| Lu–Lu | 3.381 | 2 | 0.0021 | 0.0038 | 0.0070 | 0.0103 | 0.0153 | 0.0203 | 41% |
| Lu–Lu | 3.381 | 2 | 0.0021 | 0.0038 | 0.0070 | 0.0103 | 0.0153 | 0.0203 | 41% |
| Lu–Lu | 3.382 | 2 | 0.0021 | 0.0038 | 0.0070 | 0.0103 | 0.0153 | 0.0204 | 41% |
| Lu–Lu | 3.382 | 2 | 0.0021 | 0.0038 | 0.0070 | 0.0103 | 0.0153 | 0.0204 | 41% |
| Lu–Lu | 3.382 | 2 | 0.0021 | 0.0038 | 0.0070 | 0.0103 | 0.0153 | 0.0204 | 41% |
| Lu–Lu | 3.382 | 2 | 0.0021 | 0.0038 | 0.0070 | 0.0103 | 0.0153 | 0.0204 | 41% |
| Lu–Lu | 3.386 | 4 | 0.0020 | 0.0037 | 0.0068 | 0.0099 | 0.0148 | 0.0197 | 39% |
| Lu–Lu | 3.386 | 4 | 0.0020 | 0.0037 | 0.0068 | 0.0099 | 0.0148 | 0.0197 | 39% |
| Lu–Lu | 3.386 | 4 | 0.0021 | 0.0039 | 0.0072 | 0.0106 | 0.0157 | 0.0209 | 43% |
| Lu–Lu | 3.386 | 4 | 0.0021 | 0.0039 | 0.0071 | 0.0105 | 0.0156 | 0.0207 | 42% |
| Lu–Lu | 3.386 | 4 | 0.0021 | 0.0039 | 0.0072 | 0.0106 | 0.0157 | 0.0209 | 44% |
| Lu–Lu | 3.386 | 4 | 0.0021 | 0.0039 | 0.0072 | 0.0106 | 0.0158 | 0.0210 | 44% |
| Lu–Lu | 3.386 | 4 | 0.0021 | 0.0039 | 0.0071 | 0.0104 | 0.0155 | 0.0207 | 42% |
| Lu–Lu | 3.386 | 4 | 0.0021 | 0.0039 | 0.0072 | 0.0106 | 0.0158 | 0.0210 | 44% |
| Lu–Lu | 3.386 | 4 | 0.0021 | 0.0039 | 0.0071 | 0.0104 | 0.0155 | 0.0207 | 42% |
| Lu–Lu | 3.386 | 4 | 0.0021 | 0.0039 | 0.0072 | 0.0106 | 0.0158 | 0.0210 | 44% |
| Lu–Lu | 3.386 | 4 | 0.0021 | 0.0039 | 0.0071 | 0.0105 | 0.0156 | 0.0208 | 43% |
| Lu–Lu | 3.386 | 4 | 0.0021 | 0.0039 | 0.0072 | 0.0106 | 0.0158 | 0.0211 | 44% |
| Lu–Lu | 3.387 | 4 | 0.0021 | 0.0038 | 0.0069 | 0.0102 | 0.0152 | 0.0202 | 41% |
| Lu–Lu | 3.387 | 4 | 0.0021 | 0.0038 | 0.0069 | 0.0102 | 0.0152 | 0.0202 | 41% |
| Lu–Lu | 3.389 | 2 | 0.0021 | 0.0039 | 0.0072 | 0.0106 | 0.0158 | 0.0210 | 47% |
| Lu–Lu | 3.389 | 4 | 0.0021 | 0.0037 | 0.0067 | 0.0099 | 0.0147 | 0.0195 | 40% |
| Lu–Lu | 3.389 | 2 | 0.0021 | 0.0039 | 0.0072 | 0.0106 | 0.0157 | 0.0209 | 47% |
| Lu–Lu | 3.389 | 4 | 0.0021 | 0.0037 | 0.0067 | 0.0099 | 0.0147 | 0.0195 | 40% |
| Lu–Lu | 3.390 | 2 | 0.0021 | 0.0039 | 0.0072 | 0.0106 | 0.0158 | 0.0210 | 47% |
| Lu–Lu | 3.391 | 2 | 0.0021 | 0.0039 | 0.0072 | 0.0105 | 0.0157 | 0.0209 | 46% |
| Lu–Lu | 3.399 | 2 | 0.0022 | 0.0041 | 0.0075 | 0.0110 | 0.0164 | 0.0218 | 40% |
| Lu–Lu | 3.400 | 2 | 0.0022 | 0.0041 | 0.0075 | 0.0110 | 0.0164 | 0.0219 | 40% |
| Lu–Lu | 3.400 | 2 | 0.0022 | 0.0041 | 0.0075 | 0.0110 | 0.0164 | 0.0218 | 40% |
| Lu–Lu | 3.400 | 2 | 0.0022 | 0.0041 | 0.0075 | 0.0110 | 0.0164 | 0.0218 | 40% |
| Lu–Lu | 3.429 | 2 | 0.0022 | 0.0040 | 0.0073 | 0.0107 | 0.0160 | 0.0212 | 38% |
| Lu–Lu | 3.429 | 2 | 0.0022 | 0.0040 | 0.0073 | 0.0107 | 0.0160 | 0.0212 | 38% |
| Lu–Lu | 3.430 | 2 | 0.0022 | 0.0040 | 0.0073 | 0.0108 | 0.0160 | 0.0213 | 38% |
| Lu–Lu | 3.430 | 2 | 0.0022 | 0.0040 | 0.0073 | 0.0108 | 0.0161 | 0.0213 | 38% |
| Lu–Lu | 3.441 | 2 | 0.0022 | 0.0042 | 0.0077 | 0.0113 | 0.0168 | 0.0224 | 37% |
| Lu–Lu | 3.445 | 2 | 0.0022 | 0.0042 | 0.0077 | 0.0114 | 0.0170 | 0.0226 | 37% |
| Lu–Lu | 3.445 | 2 | 0.0022 | 0.0042 | 0.0077 | 0.0114 | 0.0170 | 0.0226 | 37% |
| Lu–Lu | 3.445 | 2 | 0.0022 | 0.0042 | 0.0077 | 0.0114 | 0.0170 | 0.0226 | 37% |
| Lu–Lu | 3.446 | 2 | 0.0022 | 0.0042 | 0.0077 | 0.0114 | 0.0170 | 0.0226 | 37% |
| Lu–Lu | 3.448 | 2 | 0.0022 | 0.0042 | 0.0078 | 0.0115 | 0.0171 | 0.0227 | 37% |
| Lu–Lu | 3.448 | 2 | 0.0022 | 0.0042 | 0.0078 | 0.0114 | 0.0170 | 0.0227 | 37% |
| Lu–Lu | 3.452 | 2 | 0.0023 | 0.0043 | 0.0079 | 0.0117 | 0.0174 | 0.0231 | 36% |
| Lu–Lu | 3.452 | 2 | 0.0023 | 0.0043 | 0.0079 | 0.0117 | 0.0174 | 0.0231 | 36% |
| Lu–Lu | 3.452 | 2 | 0.0023 | 0.0043 | 0.0079 | 0.0117 | 0.0174 | 0.0231 | 36% |
| Lu–Lu | 3.452 | 2 | 0.0023 | 0.0043 | 0.0079 | 0.0117 | 0.0174 | 0.0231 | 36% |
| Lu–Lu | 3.453 | 2 | 0.0023 | 0.0046 | 0.0086 | 0.0127 | 0.0189 | 0.0251 | 35% |
| Lu–Lu | 3.453 | 2 | 0.0023 | 0.0046 | 0.0086 | 0.0126 | 0.0188 | 0.0251 | 35% |
| Lu–Lu | 3.454 | 2 | 0.0023 | 0.0046 | 0.0086 | 0.0127 | 0.0189 | 0.0251 | 34% |
| Lu–Lu | 3.455 | 2 | 0.0023 | 0.0046 | 0.0086 | 0.0127 | 0.0189 | 0.0251 | 34% |
| Lu–Lu | 3.455 | 2 | 0.0022 | 0.0043 | 0.0079 | 0.0116 | 0.0173 | 0.0230 | 36% |
| Lu–Lu | 3.480 | 2 | 0.0024 | 0.0048 | 0.0089 | 0.0132 | 0.0197 | 0.0262 | 32% |
| Lu–Lu | 3.481 | 2 | 0.0024 | 0.0048 | 0.0089 | 0.0132 | 0.0197 | 0.0262 | 32% |
| Lu–Lu | 3.481 | 2 | 0.0024 | 0.0048 | 0.0089 | 0.0132 | 0.0197 | 0.0262 | 31% |
| Lu–Lu | 3.481 | 2 | 0.0024 | 0.0048 | 0.0089 | 0.0132 | 0.0197 | 0.0262 | 32% |
| Lu–Lu | 3.481 | 2 | 0.0024 | 0.0048 | 0.0089 | 0.0132 | 0.0197 | 0.0261 | 32% |
| Lu–Lu | 3.481 | 2 | 0.0024 | 0.0048 | 0.0089 | 0.0132 | 0.0197 | 0.0262 | 31% |
| Lu–Lu | 3.482 | 2 | 0.0024 | 0.0048 | 0.0090 | 0.0133 | 0.0198 | 0.0263 | 32% |
| Lu–Lu | 3.482 | 2 | 0.0024 | 0.0048 | 0.0090 | 0.0133 | 0.0198 | 0.0263 | 32% |
| Lu–Lu | 3.483 | 2 | 0.0023 | 0.0045 | 0.0083 | 0.0122 | 0.0182 | 0.0242 | 34% |
| Lu–Lu | 3.484 | 2 | 0.0023 | 0.0045 | 0.0083 | 0.0122 | 0.0182 | 0.0242 | 34% |
| Lu–Lu | 3.485 | 2 | 0.0023 | 0.0045 | 0.0083 | 0.0123 | 0.0183 | 0.0244 | 34% |
| Lu–Lu | 3.485 | 2 | 0.0023 | 0.0045 | 0.0083 | 0.0123 | 0.0183 | 0.0243 | 34% |
| Lu–Tl | 3.372 | 2 | 0.0026 | 0.0057 | 0.0107 | 0.0159 | 0.0238 | 0.0316 | 26% |
| Lu–Tl | 3.372 | 2 | 0.0026 | 0.0057 | 0.0107 | 0.0159 | 0.0237 | 0.0316 | 26% |
| Lu–Tl | 3.373 | 2 | 0.0026 | 0.0056 | 0.0106 | 0.0158 | 0.0236 | 0.0314 | 27% |
| Lu–Tl | 3.374 | 2 | 0.0026 | 0.0056 | 0.0107 | 0.0158 | 0.0236 | 0.0314 | 26% |
| Lu–Tl | 3.376 | 2 | 0.0026 | 0.0057 | 0.0108 | 0.0160 | 0.0238 | 0.0317 | 26% |
| Lu–Tl | 3.376 | 2 | 0.0026 | 0.0057 | 0.0108 | 0.0159 | 0.0238 | 0.0317 | 26% |
| Lu–Tl | 3.377 | 2 | 0.0026 | 0.0057 | 0.0108 | 0.0160 | 0.0238 | 0.0317 | 26% |
| Lu–Tl | 3.378 | 2 | 0.0026 | 0.0057 | 0.0108 | 0.0160 | 0.0239 | 0.0318 | 26% |
| Lu–Tl | 3.378 | 2 | 0.0026 | 0.0057 | 0.0108 | 0.0160 | 0.0238 | 0.0317 | 26% |
| Lu–Tl | 3.378 | 2 | 0.0026 | 0.0057 | 0.0108 | 0.0160 | 0.0239 | 0.0318 | 26% |
| Lu–Tl | 3.379 | 2 | 0.0026 | 0.0057 | 0.0107 | 0.0158 | 0.0236 | 0.0315 | 26% |
| Lu–Tl | 3.379 | 2 | 0.0026 | 0.0056 | 0.0107 | 0.0158 | 0.0236 | 0.0314 | 26% |
| Lu–Tl | 3.380 | 2 | 0.0024 | 0.0052 | 0.0098 | 0.0145 | 0.0217 | 0.0288 | 29% |
| Lu–Tl | 3.382 | 2 | 0.0024 | 0.0052 | 0.0098 | 0.0145 | 0.0217 | 0.0288 | 28% |
| Lu–Tl | 3.383 | 2 | 0.0024 | 0.0052 | 0.0098 | 0.0145 | 0.0216 | 0.0287 | 28% |
| Lu–Tl | 3.384 | 2 | 0.0024 | 0.0052 | 0.0098 | 0.0145 | 0.0216 | 0.0287 | 28% |
| Lu–Tl | 3.386 | 4 | 0.0029 | 0.0069 | 0.0132 | 0.0197 | 0.0294 | 0.0391 | 22% |
| Lu–Tl | 3.386 | 4 | 0.0029 | 0.0068 | 0.0130 | 0.0194 | 0.0289 | 0.0385 | 24% |
| Lu–Tl | 3.386 | 4 | 0.0029 | 0.0070 | 0.0133 | 0.0198 | 0.0296 | 0.0394 | 23% |
| Lu–Tl | 3.386 | 4 | 0.0028 | 0.0068 | 0.0130 | 0.0193 | 0.0288 | 0.0383 | 23% |

Where a shell is narrow, a measurement sees its thermal σ² and the static variance of its lengths added together. By kind, and split at any gap of over 0.2 Å, these are:

| Pair | Contacts in the primitive cell | Mean length (Å) | Static variance (Å²) | Thermal σ² at 20 K (Å²) | At 300 K | Range of lengths (Å) | Range of σ² at 300 K |
| --- | --- | --- | --- | --- | --- | --- | --- |
| Nb–Nb | 44 | 3.073 | 0.0643 | 0.0030 | 0.0124 | 2.798 to 3.387 | 0.0074 to 0.0259 |
| Lu–Nb from 3.07 Å | 16 | 3.093 | 0.0007 | 0.0024 | 0.0099 | 3.066 to 3.121 | 0.0089 to 0.0111 |
| Lu–Nb from 3.45 Å | 4 | 3.453 | 0.0000 | 0.0026 | 0.0120 | 3.450 to 3.455 | 0.0119 to 0.0121 |
| Lu–Lu | 184 | 3.410 | 0.0014 | 0.0022 | 0.0110 | 3.364 to 3.485 | 0.0099 to 0.0133 |
| Lu–Tl | 48 | 3.380 | 0.0000 | 0.0026 | 0.0169 | 3.372 to 3.386 | 0.0145 to 0.0198 |

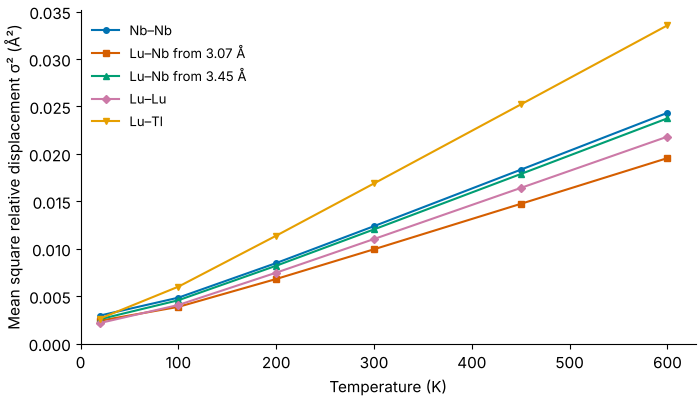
The mean σ² of each kind of near contact in ordering F3-1. A stiff bond has a small value that rises slowly.

### Pair distribution

Every pair within 13.5 Å adds a Gaussian of variance σ² at its distance. With ρᵢⱼ(r) the pairs of two elements per Å and per atom, each counted from both of its atoms, ρ the atoms per Å³ and w an element's weight, G(r) = Σ wᵢ·wⱼ·ρᵢⱼ(r)/(⟨w⟩²·r) − 4πr·ρ. Here ρ = 1/26.171. For X-rays w is taken as the atomic number, and for neutrons it is the natural element's scattering length in pymatgen's table. At 300 K, in 1/Å²:

| r (Å) | X-rays | neutrons |
| --- | --- | --- |
| 1.20 | −0.58 | −0.58 |
| 1.30 | −0.62 | −0.62 |
| 1.40 | −0.67 | −0.67 |
| 1.50 | −0.72 | −0.72 |
| 1.60 | −0.77 | −0.77 |
| 1.70 | −0.82 | −0.82 |
| 1.80 | −0.86 | −0.86 |
| 1.90 | −0.91 | −0.91 |
| 2.00 | −0.96 | −0.96 |
| 2.10 | −1.01 | −1.01 |
| 2.20 | −1.06 | −1.06 |
| 2.30 | −1.10 | −1.10 |
| 2.40 | −1.15 | −1.15 |
| 2.50 | −1.20 | −1.19 |
| 2.60 | −1.21 | −1.15 |
| 2.70 | −1.11 | −0.83 |
| 2.80 | −0.92 | −0.30 |
| 2.90 | −0.84 | −0.13 |
| 3.00 | −0.79 | −0.28 |
| 3.10 | −0.41 | −0.04 |
| 3.20 | 1.43 | 1.47 |
| 3.30 | 6.66 | 6.04 |
| 3.40 | 10.19 | 9.16 |
| 3.50 | 6.22 | 5.49 |
| 3.60 | 0.89 | 0.65 |
| 3.70 | −1.31 | −1.34 |
| 3.80 | −1.78 | −1.78 |
| 3.90 | −1.87 | −1.87 |
| 4.00 | −1.92 | −1.92 |
| 4.10 | −1.96 | −1.95 |
| 4.20 | −1.97 | −1.95 |
| 4.30 | −1.97 | −1.93 |
| 4.40 | −1.95 | −1.87 |
| 4.50 | −1.71 | −1.55 |
| 4.60 | −0.85 | −0.63 |
| 4.70 | 0.71 | 0.88 |
| 4.80 | 1.58 | 1.68 |
| 4.90 | 0.58 | 0.58 |
| 5.00 | −1.00 | −1.03 |
| 5.10 | −1.93 | −1.90 |
| 5.20 | −2.29 | −2.18 |
| 5.30 | −2.34 | −2.15 |
| 5.40 | −2.14 | −1.74 |
| 5.50 | −1.55 | −0.73 |
| 5.60 | −0.32 | 0.71 |
| 5.70 | 2.37 | 2.86 |
| 5.80 | 6.64 | 6.14 |
| 5.90 | 8.57 | 7.49 |
| 6.00 | 5.24 | 4.35 |
| 6.10 | 0.50 | 0.11 |
| 6.20 | −1.96 | −1.97 |
| 6.30 | −2.55 | −2.40 |
| 6.40 | −2.61 | −2.41 |
| 6.50 | −2.42 | −2.28 |
| 6.60 | −1.43 | −1.46 |
| 6.70 | 0.44 | 0.20 |
| 6.80 | 1.49 | 1.12 |
| 6.90 | 0.43 | 0.16 |
| 7.00 | −1.43 | −1.44 |
| 7.10 | −2.57 | −2.36 |
| 7.20 | −2.73 | −2.37 |
| 7.30 | −1.82 | −1.26 |
| 7.40 | 0.55 | 1.08 |
| 7.50 | 3.66 | 3.77 |
| 7.60 | 4.79 | 4.47 |
| 7.70 | 2.64 | 2.23 |
| 7.80 | −0.26 | −0.43 |
| 7.90 | −1.99 | −1.86 |
| 8.00 | −2.67 | −2.35 |

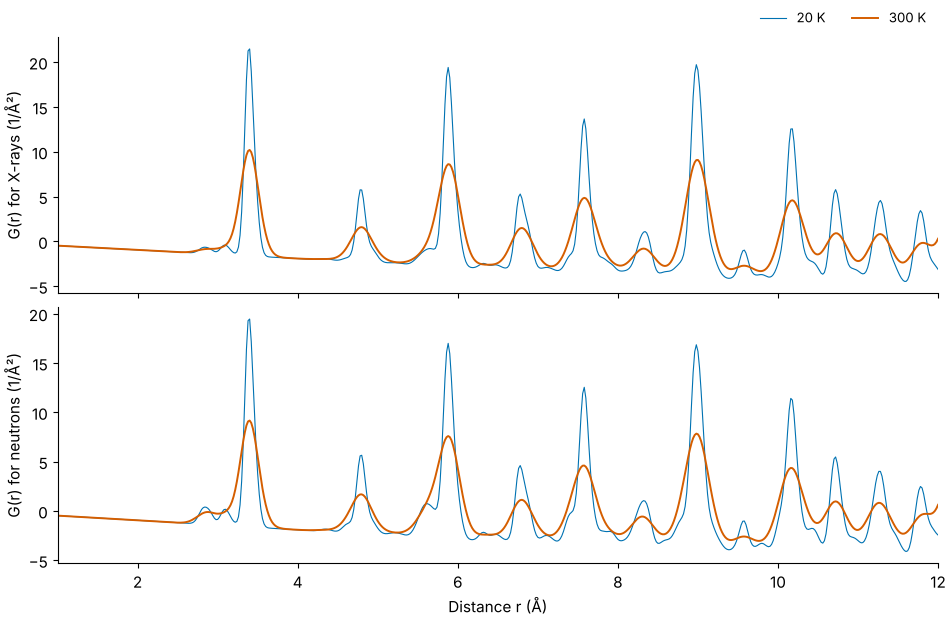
The reduced pair distribution function of ordering F3-1 at 20 and 300 K, weighted for X-rays and for neutrons. The peaks' widths come from harmonic vibration alone, with no instrument's blur.

### Kinetic energies and isotopes

An atom's kinetic energy K is half of its share of every mode's energy, and its mean force constant is its mass times its mean square angular frequency. K exceeds the classical 3kT/2 by an amount that, when hot, goes as the force constant over the mass, so among one element's sites the stiffest draws the heavy isotopes most. Modes too soft to count elsewhere are given their classical energy here. For a nominal isotope one unit heavier than the element's mean mass m, whether or not it has one, ln β = (K/kT − 3/2)/(m + 1), to first order in the mass. For the first site below at 300 K that is (39.858/25.852 − 1.5)/(92.91 + 1) = 0.44×10⁻³. Between two phases at equilibrium the difference of their 1000 ln β is the vibrational part of the fractionation, per thousand. In the heaviest elements the nucleus's size matters more.

| Element | Atoms | Nearest neighbour (Å) | K at 20 K (meV) | K at 300 K | K at 600 K | Force constant (N/m) | 1000 ln β at 300 K | At 600 K |
| --- | --- | --- | --- | --- | --- | --- | --- | --- |
| Nb | 1 | 2.798 | 10.526 | 39.858 | 78.100 | 80 | 0.44 | 0.11 |
| Nb | 1 | 2.802 | 13.534 | 40.439 | 78.393 | 124 | 0.68 | 0.17 |
| Nb | 1 | 2.798 | 13.436 | 40.412 | 78.379 | 122 | 0.67 | 0.17 |
| Nb | 1 | 2.843 | 10.819 | 39.896 | 78.118 | 83 | 0.46 | 0.12 |
| Nb | 1 | 2.842 | 10.813 | 39.895 | 78.118 | 83 | 0.46 | 0.12 |
| Nb | 1 | 2.798 | 13.434 | 40.412 | 78.379 | 122 | 0.67 | 0.17 |
| Nb | 1 | 2.802 | 13.535 | 40.439 | 78.393 | 124 | 0.68 | 0.17 |
| Nb | 1 | 2.798 | 10.529 | 39.859 | 78.100 | 80 | 0.45 | 0.11 |
| Lu | 1 | 3.387 | 8.085 | 39.362 | 77.849 | 81 | 0.13 | 0.03 |
| Lu | 1 | 3.068 | 8.615 | 39.476 | 77.906 | 97 | 0.15 | 0.04 |
| Lu | 1 | 3.382 | 8.200 | 39.380 | 77.858 | 84 | 0.13 | 0.03 |
| Lu | 1 | 3.066 | 8.639 | 39.480 | 77.908 | 98 | 0.15 | 0.04 |
| Lu | 1 | 3.365 | 7.805 | 39.333 | 77.834 | 77 | 0.12 | 0.03 |
| Lu | 1 | 3.364 | 7.241 | 39.274 | 77.805 | 69 | 0.11 | 0.03 |
| Lu | 1 | 3.386 | 7.741 | 39.316 | 77.826 | 75 | 0.12 | 0.03 |
| Lu | 1 | 3.365 | 7.792 | 39.333 | 77.834 | 77 | 0.12 | 0.03 |
| Lu | 1 | 3.378 | 7.740 | 39.323 | 77.829 | 76 | 0.12 | 0.03 |
| Lu | 1 | 3.386 | 7.799 | 39.323 | 77.829 | 76 | 0.12 | 0.03 |
| Lu | 1 | 3.380 | 8.185 | 39.378 | 77.857 | 84 | 0.13 | 0.03 |
| Lu | 1 | 3.376 | 7.723 | 39.322 | 77.829 | 76 | 0.12 | 0.03 |
| Lu | 1 | 3.387 | 7.832 | 39.329 | 77.832 | 77 | 0.12 | 0.03 |
| Lu | 1 | 3.386 | 7.783 | 39.321 | 77.828 | 76 | 0.12 | 0.03 |
| Lu | 1 | 3.377 | 7.723 | 39.322 | 77.829 | 76 | 0.12 | 0.03 |
| Lu | 1 | 3.377 | 7.293 | 39.279 | 77.807 | 70 | 0.11 | 0.03 |
| Lu | 1 | 3.386 | 7.741 | 39.316 | 77.826 | 75 | 0.12 | 0.03 |
| Lu | 1 | 3.378 | 7.720 | 39.322 | 77.829 | 76 | 0.12 | 0.03 |
| Lu | 1 | 3.387 | 7.808 | 39.326 | 77.831 | 76 | 0.12 | 0.03 |
| Lu | 1 | 3.066 | 8.637 | 39.479 | 77.908 | 98 | 0.15 | 0.04 |
| Lu | 1 | 3.382 | 8.197 | 39.379 | 77.857 | 84 | 0.13 | 0.03 |
| Lu | 1 | 3.068 | 8.617 | 39.477 | 77.907 | 97 | 0.15 | 0.04 |
| Lu | 1 | 3.365 | 7.805 | 39.333 | 77.834 | 77 | 0.12 | 0.03 |
| Lu | 1 | 3.365 | 7.211 | 39.270 | 77.803 | 69 | 0.11 | 0.03 |
| Lu | 1 | 3.386 | 7.743 | 39.316 | 77.826 | 75 | 0.12 | 0.03 |
| Lu | 1 | 3.364 | 7.791 | 39.333 | 77.834 | 77 | 0.12 | 0.03 |
| Lu | 1 | 3.378 | 7.322 | 39.283 | 77.809 | 70 | 0.11 | 0.03 |
| Lu | 1 | 3.378 | 7.741 | 39.323 | 77.829 | 76 | 0.12 | 0.03 |
| Lu | 1 | 3.386 | 7.785 | 39.321 | 77.828 | 76 | 0.12 | 0.03 |
| Lu | 1 | 3.381 | 8.210 | 39.381 | 77.858 | 84 | 0.13 | 0.03 |
| Lu | 1 | 3.376 | 7.723 | 39.322 | 77.829 | 76 | 0.12 | 0.03 |
| Lu | 1 | 3.387 | 8.075 | 39.361 | 77.848 | 81 | 0.13 | 0.03 |
| Lu | 1 | 3.386 | 7.800 | 39.323 | 77.829 | 76 | 0.12 | 0.03 |
| Lu | 1 | 3.378 | 7.723 | 39.322 | 77.829 | 76 | 0.12 | 0.03 |
| Lu | 1 | 3.386 | 7.738 | 39.315 | 77.825 | 75 | 0.12 | 0.03 |
| Lu | 1 | 3.378 | 7.719 | 39.322 | 77.829 | 76 | 0.12 | 0.03 |
| Tl | 1 | 3.373 | 6.230 | 39.108 | 77.721 | 54 | 0.06 | 0.02 |
| Tl | 1 | 3.377 | 6.217 | 39.106 | 77.720 | 53 | 0.06 | 0.02 |
| Tl | 1 | 3.372 | 6.239 | 39.109 | 77.722 | 54 | 0.06 | 0.02 |
| Tl | 1 | 3.376 | 6.209 | 39.105 | 77.720 | 53 | 0.06 | 0.02 |

## Ordering F3-153

The phonons are the learned potential's, from a supercell of 2688 atoms and a mesh of 16×16×2 wave vectors. Distances are those of its static structure, with no thermal expansion.

### Near contacts

Each row is a set of contacts that symmetry makes equal, in the first shell of its two elements. Two elements are listed if their shortest distance is within 1.25 times the larger of their nearest-neighbour distances. A shell ends at the widest gap in their distances that begins within 1.35 times the shortest. σ² is in Å². The last column is the share of the two atoms' separate motion at 300 K that their moving together removes.

| Pair | Length (Å) | In the primitive cell | σ² at 20 K | σ² at 100 K | σ² at 200 K | σ² at 300 K | σ² at 450 K | σ² at 600 K | Correlation |
| --- | --- | --- | --- | --- | --- | --- | --- | --- | --- |
| Nb–Nb | 2.799 | 2 | 0.0028 | 0.0044 | 0.0077 | 0.0112 | 0.0166 | 0.0220 | 42% |
| Nb–Nb | 2.802 | 2 | 0.0028 | 0.0045 | 0.0078 | 0.0113 | 0.0167 | 0.0221 | 41% |
| Nb–Nb | 2.815 | 2 | 0.0028 | 0.0045 | 0.0078 | 0.0114 | 0.0169 | 0.0224 | 41% |
| Nb–Nb | 2.819 | 2 | 0.0028 | 0.0046 | 0.0079 | 0.0116 | 0.0171 | 0.0227 | 41% |
| Nb–Nb | 2.819 | 2 | 0.0028 | 0.0043 | 0.0074 | 0.0108 | 0.0159 | 0.0211 | 42% |
| Nb–Nb | 2.822 | 2 | 0.0028 | 0.0043 | 0.0075 | 0.0109 | 0.0161 | 0.0213 | 41% |
| Nb–Nb | 2.844 | 2 | 0.0027 | 0.0042 | 0.0073 | 0.0106 | 0.0157 | 0.0208 | 39% |
| Nb–Nb | 2.847 | 2 | 0.0028 | 0.0043 | 0.0074 | 0.0107 | 0.0159 | 0.0210 | 39% |
| Nb–Nb | 2.905 | 2 | 0.0024 | 0.0032 | 0.0052 | 0.0074 | 0.0109 | 0.0144 | 44% |
| Nb–Nb | 2.908 | 2 | 0.0024 | 0.0032 | 0.0052 | 0.0074 | 0.0109 | 0.0145 | 44% |
| Nb–Nb | 2.910 | 2 | 0.0024 | 0.0032 | 0.0052 | 0.0075 | 0.0110 | 0.0146 | 43% |
| Nb–Nb | 2.913 | 2 | 0.0024 | 0.0032 | 0.0053 | 0.0075 | 0.0111 | 0.0147 | 43% |
| Nb–Nb | 3.106 | 1 | 0.0026 | 0.0037 | 0.0062 | 0.0090 | 0.0133 | 0.0176 | 44% |
| Nb–Nb | 3.145 | 1 | 0.0026 | 0.0038 | 0.0064 | 0.0092 | 0.0136 | 0.0180 | 41% |
| Nb–Nb | 3.145 | 1 | 0.0026 | 0.0038 | 0.0064 | 0.0092 | 0.0135 | 0.0179 | 41% |
| Nb–Nb | 3.198 | 1 | 0.0027 | 0.0040 | 0.0067 | 0.0098 | 0.0144 | 0.0191 | 39% |
| Nb–Nb | 3.384 | 4 | 0.0048 | 0.0102 | 0.0192 | 0.0285 | 0.0425 | 0.0565 | −3% |
| Nb–Nb | 3.384 | 4 | 0.0025 | 0.0035 | 0.0058 | 0.0083 | 0.0122 | 0.0162 | 33% |
| Nb–Nb | 3.384 | 4 | 0.0025 | 0.0035 | 0.0058 | 0.0084 | 0.0123 | 0.0163 | 33% |
| Nb–Nb | 3.385 | 4 | 0.0046 | 0.0096 | 0.0179 | 0.0266 | 0.0396 | 0.0527 | −2% |
| Lu–Nb | 3.063 | 2 | 0.0023 | 0.0035 | 0.0061 | 0.0089 | 0.0132 | 0.0175 | 53% |
| Lu–Nb | 3.069 | 2 | 0.0023 | 0.0036 | 0.0062 | 0.0090 | 0.0133 | 0.0177 | 52% |
| Lu–Nb | 3.113 | 2 | 0.0025 | 0.0040 | 0.0071 | 0.0103 | 0.0153 | 0.0204 | 48% |
| Lu–Nb | 3.116 | 2 | 0.0025 | 0.0040 | 0.0071 | 0.0104 | 0.0155 | 0.0206 | 48% |
| Lu–Nb | 3.116 | 2 | 0.0025 | 0.0041 | 0.0072 | 0.0106 | 0.0157 | 0.0208 | 49% |
| Lu–Nb | 3.118 | 2 | 0.0025 | 0.0041 | 0.0073 | 0.0107 | 0.0158 | 0.0210 | 49% |
| Lu–Nb | 3.119 | 2 | 0.0025 | 0.0042 | 0.0075 | 0.0110 | 0.0164 | 0.0217 | 49% |
| Lu–Nb | 3.120 | 2 | 0.0025 | 0.0042 | 0.0075 | 0.0110 | 0.0163 | 0.0217 | 49% |
| Lu–Nb | 3.454 | 1 | 0.0026 | 0.0046 | 0.0083 | 0.0122 | 0.0181 | 0.0240 | 30% |
| Lu–Nb | 3.460 | 1 | 0.0026 | 0.0046 | 0.0082 | 0.0121 | 0.0179 | 0.0238 | 30% |
| Lu–Nb | 3.484 | 1 | 0.0026 | 0.0045 | 0.0081 | 0.0118 | 0.0175 | 0.0233 | 29% |
| Lu–Nb | 3.489 | 1 | 0.0026 | 0.0045 | 0.0080 | 0.0117 | 0.0174 | 0.0231 | 29% |
| Lu–Lu | 3.331 | 2 | 0.0021 | 0.0038 | 0.0069 | 0.0102 | 0.0151 | 0.0201 | 44% |
| Lu–Lu | 3.333 | 2 | 0.0021 | 0.0038 | 0.0069 | 0.0101 | 0.0151 | 0.0201 | 44% |
| Lu–Lu | 3.336 | 2 | 0.0021 | 0.0037 | 0.0068 | 0.0100 | 0.0149 | 0.0198 | 50% |
| Lu–Lu | 3.347 | 2 | 0.0021 | 0.0038 | 0.0069 | 0.0101 | 0.0151 | 0.0200 | 48% |
| Lu–Lu | 3.347 | 2 | 0.0021 | 0.0038 | 0.0070 | 0.0102 | 0.0152 | 0.0203 | 48% |
| Lu–Lu | 3.348 | 2 | 0.0021 | 0.0038 | 0.0069 | 0.0102 | 0.0151 | 0.0201 | 48% |
| Lu–Lu | 3.376 | 2 | 0.0021 | 0.0040 | 0.0073 | 0.0108 | 0.0160 | 0.0213 | 48% |
| Lu–Lu | 3.376 | 2 | 0.0021 | 0.0040 | 0.0073 | 0.0108 | 0.0160 | 0.0213 | 48% |
| Lu–Lu | 3.378 | 2 | 0.0021 | 0.0040 | 0.0073 | 0.0108 | 0.0160 | 0.0213 | 47% |
| Lu–Lu | 3.378 | 2 | 0.0021 | 0.0040 | 0.0073 | 0.0108 | 0.0160 | 0.0213 | 47% |
| Lu–Lu | 3.379 | 2 | 0.0021 | 0.0040 | 0.0073 | 0.0107 | 0.0160 | 0.0213 | 47% |
| Lu–Lu | 3.382 | 2 | 0.0022 | 0.0040 | 0.0074 | 0.0109 | 0.0163 | 0.0217 | 48% |
| Lu–Lu | 3.384 | 4 | 0.0021 | 0.0039 | 0.0071 | 0.0105 | 0.0156 | 0.0207 | 43% |
| Lu–Lu | 3.384 | 4 | 0.0021 | 0.0037 | 0.0068 | 0.0100 | 0.0149 | 0.0198 | 39% |
| Lu–Lu | 3.384 | 4 | 0.0020 | 0.0037 | 0.0068 | 0.0100 | 0.0148 | 0.0197 | 39% |
| Lu–Lu | 3.384 | 4 | 0.0021 | 0.0038 | 0.0070 | 0.0102 | 0.0152 | 0.0202 | 42% |
| Lu–Lu | 3.384 | 4 | 0.0021 | 0.0039 | 0.0071 | 0.0105 | 0.0157 | 0.0208 | 43% |
| Lu–Lu | 3.384 | 4 | 0.0021 | 0.0039 | 0.0071 | 0.0105 | 0.0157 | 0.0208 | 43% |
| Lu–Lu | 3.384 | 4 | 0.0021 | 0.0039 | 0.0072 | 0.0106 | 0.0158 | 0.0210 | 45% |
| Lu–Lu | 3.384 | 4 | 0.0021 | 0.0039 | 0.0072 | 0.0106 | 0.0158 | 0.0209 | 44% |
| Lu–Lu | 3.384 | 4 | 0.0021 | 0.0039 | 0.0072 | 0.0106 | 0.0158 | 0.0210 | 44% |
| Lu–Lu | 3.385 | 4 | 0.0021 | 0.0038 | 0.0069 | 0.0102 | 0.0151 | 0.0201 | 42% |
| Lu–Lu | 3.385 | 4 | 0.0021 | 0.0038 | 0.0070 | 0.0102 | 0.0152 | 0.0203 | 42% |
| Lu–Lu | 3.385 | 4 | 0.0021 | 0.0038 | 0.0070 | 0.0103 | 0.0153 | 0.0204 | 43% |
| Lu–Lu | 3.385 | 4 | 0.0021 | 0.0038 | 0.0070 | 0.0103 | 0.0153 | 0.0204 | 43% |
| Lu–Lu | 3.385 | 4 | 0.0021 | 0.0038 | 0.0069 | 0.0102 | 0.0151 | 0.0201 | 42% |
| Lu–Lu | 3.385 | 4 | 0.0021 | 0.0038 | 0.0069 | 0.0102 | 0.0151 | 0.0201 | 41% |
| Lu–Lu | 3.385 | 4 | 0.0021 | 0.0038 | 0.0070 | 0.0103 | 0.0153 | 0.0204 | 43% |
| Lu–Lu | 3.391 | 2 | 0.0021 | 0.0039 | 0.0072 | 0.0106 | 0.0157 | 0.0209 | 46% |
| Lu–Lu | 3.392 | 2 | 0.0021 | 0.0040 | 0.0073 | 0.0108 | 0.0160 | 0.0213 | 47% |
| Lu–Lu | 3.395 | 2 | 0.0022 | 0.0040 | 0.0074 | 0.0109 | 0.0163 | 0.0217 | 41% |
| Lu–Lu | 3.396 | 2 | 0.0022 | 0.0043 | 0.0079 | 0.0117 | 0.0174 | 0.0231 | 40% |
| Lu–Lu | 3.396 | 2 | 0.0022 | 0.0041 | 0.0074 | 0.0110 | 0.0163 | 0.0217 | 47% |
| Lu–Lu | 3.397 | 2 | 0.0022 | 0.0040 | 0.0074 | 0.0109 | 0.0163 | 0.0216 | 41% |
| Lu–Lu | 3.399 | 2 | 0.0022 | 0.0043 | 0.0079 | 0.0117 | 0.0174 | 0.0231 | 39% |
| Lu–Lu | 3.399 | 2 | 0.0022 | 0.0041 | 0.0075 | 0.0110 | 0.0164 | 0.0217 | 40% |
| Lu–Lu | 3.400 | 2 | 0.0022 | 0.0041 | 0.0074 | 0.0110 | 0.0163 | 0.0217 | 40% |
| Lu–Lu | 3.403 | 2 | 0.0022 | 0.0041 | 0.0075 | 0.0110 | 0.0164 | 0.0219 | 40% |
| Lu–Lu | 3.403 | 2 | 0.0022 | 0.0041 | 0.0075 | 0.0110 | 0.0164 | 0.0218 | 40% |
| Lu–Lu | 3.404 | 2 | 0.0022 | 0.0043 | 0.0079 | 0.0117 | 0.0174 | 0.0232 | 39% |
| Lu–Lu | 3.406 | 2 | 0.0022 | 0.0043 | 0.0080 | 0.0118 | 0.0175 | 0.0233 | 38% |
| Lu–Lu | 3.409 | 2 | 0.0022 | 0.0042 | 0.0076 | 0.0113 | 0.0168 | 0.0223 | 45% |
| Lu–Lu | 3.414 | 2 | 0.0022 | 0.0040 | 0.0074 | 0.0109 | 0.0162 | 0.0216 | 40% |
| Lu–Lu | 3.415 | 2 | 0.0022 | 0.0042 | 0.0078 | 0.0115 | 0.0171 | 0.0228 | 45% |
| Lu–Lu | 3.416 | 2 | 0.0022 | 0.0040 | 0.0074 | 0.0109 | 0.0163 | 0.0216 | 40% |
| Lu–Lu | 3.418 | 2 | 0.0022 | 0.0042 | 0.0078 | 0.0116 | 0.0172 | 0.0229 | 45% |
| Lu–Lu | 3.420 | 2 | 0.0022 | 0.0041 | 0.0075 | 0.0110 | 0.0164 | 0.0218 | 40% |
| Lu–Lu | 3.423 | 2 | 0.0022 | 0.0041 | 0.0075 | 0.0111 | 0.0165 | 0.0219 | 39% |
| Lu–Lu | 3.427 | 2 | 0.0022 | 0.0040 | 0.0073 | 0.0107 | 0.0160 | 0.0212 | 39% |
| Lu–Lu | 3.427 | 2 | 0.0022 | 0.0040 | 0.0073 | 0.0107 | 0.0160 | 0.0212 | 39% |
| Lu–Lu | 3.429 | 2 | 0.0022 | 0.0040 | 0.0073 | 0.0108 | 0.0161 | 0.0214 | 39% |
| Lu–Lu | 3.429 | 2 | 0.0022 | 0.0040 | 0.0073 | 0.0108 | 0.0160 | 0.0213 | 38% |
| Lu–Lu | 3.430 | 2 | 0.0022 | 0.0040 | 0.0073 | 0.0108 | 0.0160 | 0.0213 | 38% |
| Lu–Lu | 3.431 | 2 | 0.0022 | 0.0040 | 0.0074 | 0.0108 | 0.0161 | 0.0214 | 38% |
| Lu–Lu | 3.447 | 2 | 0.0022 | 0.0042 | 0.0077 | 0.0114 | 0.0169 | 0.0225 | 37% |
| Lu–Lu | 3.450 | 2 | 0.0022 | 0.0042 | 0.0077 | 0.0114 | 0.0170 | 0.0226 | 37% |
| Lu–Lu | 3.452 | 2 | 0.0023 | 0.0046 | 0.0085 | 0.0126 | 0.0187 | 0.0249 | 35% |
| Lu–Lu | 3.454 | 2 | 0.0023 | 0.0046 | 0.0085 | 0.0126 | 0.0188 | 0.0250 | 35% |
| Lu–Lu | 3.454 | 2 | 0.0022 | 0.0043 | 0.0079 | 0.0116 | 0.0173 | 0.0230 | 37% |
| Lu–Lu | 3.456 | 2 | 0.0023 | 0.0043 | 0.0079 | 0.0117 | 0.0174 | 0.0231 | 36% |
| Lu–Lu | 3.456 | 2 | 0.0023 | 0.0046 | 0.0086 | 0.0127 | 0.0189 | 0.0251 | 35% |
| Lu–Lu | 3.456 | 2 | 0.0023 | 0.0047 | 0.0087 | 0.0128 | 0.0191 | 0.0253 | 35% |
| Lu–Lu | 3.457 | 2 | 0.0023 | 0.0046 | 0.0086 | 0.0127 | 0.0189 | 0.0252 | 35% |
| Lu–Lu | 3.459 | 2 | 0.0023 | 0.0047 | 0.0086 | 0.0128 | 0.0190 | 0.0253 | 34% |
| Lu–Lu | 3.467 | 2 | 0.0024 | 0.0050 | 0.0094 | 0.0139 | 0.0207 | 0.0276 | 31% |
| Lu–Lu | 3.468 | 2 | 0.0024 | 0.0050 | 0.0094 | 0.0139 | 0.0208 | 0.0277 | 31% |
| Lu–Lu | 3.481 | 2 | 0.0023 | 0.0045 | 0.0082 | 0.0122 | 0.0181 | 0.0241 | 34% |
| Lu–Lu | 3.483 | 2 | 0.0023 | 0.0045 | 0.0083 | 0.0122 | 0.0182 | 0.0242 | 34% |
| Lu–Lu | 3.486 | 2 | 0.0023 | 0.0045 | 0.0084 | 0.0124 | 0.0185 | 0.0246 | 33% |
| Lu–Lu | 3.486 | 2 | 0.0023 | 0.0045 | 0.0084 | 0.0124 | 0.0185 | 0.0246 | 33% |
| Lu–Lu | 3.488 | 2 | 0.0023 | 0.0046 | 0.0084 | 0.0125 | 0.0186 | 0.0247 | 33% |
| Lu–Lu | 3.489 | 2 | 0.0023 | 0.0046 | 0.0084 | 0.0125 | 0.0186 | 0.0247 | 33% |
| Lu–Lu | 3.515 | 2 | 0.0023 | 0.0044 | 0.0081 | 0.0120 | 0.0179 | 0.0238 | 34% |
| Lu–Lu | 3.517 | 2 | 0.0023 | 0.0044 | 0.0081 | 0.0120 | 0.0179 | 0.0237 | 33% |
| Lu–Lu | 3.517 | 2 | 0.0023 | 0.0044 | 0.0081 | 0.0120 | 0.0179 | 0.0238 | 33% |
| Lu–Lu | 3.519 | 2 | 0.0023 | 0.0044 | 0.0081 | 0.0120 | 0.0179 | 0.0238 | 33% |
| Lu–Tl | 3.344 | 2 | 0.0024 | 0.0052 | 0.0097 | 0.0144 | 0.0215 | 0.0286 | 29% |
| Lu–Tl | 3.346 | 2 | 0.0024 | 0.0052 | 0.0098 | 0.0146 | 0.0218 | 0.0290 | 29% |
| Lu–Tl | 3.346 | 2 | 0.0024 | 0.0052 | 0.0098 | 0.0145 | 0.0216 | 0.0287 | 29% |
| Lu–Tl | 3.350 | 2 | 0.0024 | 0.0052 | 0.0098 | 0.0146 | 0.0218 | 0.0290 | 29% |
| Lu–Tl | 3.371 | 2 | 0.0025 | 0.0056 | 0.0106 | 0.0156 | 0.0234 | 0.0311 | 27% |
| Lu–Tl | 3.375 | 2 | 0.0024 | 0.0051 | 0.0096 | 0.0143 | 0.0213 | 0.0283 | 29% |
| Lu–Tl | 3.375 | 2 | 0.0026 | 0.0056 | 0.0106 | 0.0157 | 0.0235 | 0.0313 | 27% |
| Lu–Tl | 3.376 | 2 | 0.0026 | 0.0056 | 0.0106 | 0.0157 | 0.0235 | 0.0312 | 27% |
| Lu–Tl | 3.378 | 2 | 0.0026 | 0.0057 | 0.0107 | 0.0159 | 0.0237 | 0.0315 | 26% |
| Lu–Tl | 3.379 | 2 | 0.0026 | 0.0057 | 0.0109 | 0.0161 | 0.0241 | 0.0320 | 26% |
| Lu–Tl | 3.379 | 2 | 0.0026 | 0.0057 | 0.0107 | 0.0159 | 0.0237 | 0.0315 | 26% |
| Lu–Tl | 3.382 | 2 | 0.0024 | 0.0053 | 0.0099 | 0.0147 | 0.0220 | 0.0292 | 28% |
| Lu–Tl | 3.384 | 4 | 0.0029 | 0.0069 | 0.0132 | 0.0196 | 0.0293 | 0.0390 | 24% |
| Lu–Tl | 3.384 | 4 | 0.0029 | 0.0070 | 0.0134 | 0.0199 | 0.0298 | 0.0397 | 22% |
| Lu–Tl | 3.384 | 4 | 0.0029 | 0.0068 | 0.0130 | 0.0193 | 0.0289 | 0.0385 | 24% |
| Lu–Tl | 3.384 | 4 | 0.0029 | 0.0070 | 0.0134 | 0.0199 | 0.0297 | 0.0396 | 23% |
| Lu–Tl | 3.411 | 2 | 0.0026 | 0.0058 | 0.0110 | 0.0163 | 0.0243 | 0.0323 | 23% |
| Lu–Tl | 3.417 | 2 | 0.0026 | 0.0058 | 0.0110 | 0.0163 | 0.0243 | 0.0324 | 23% |
| Lu–Tl | 3.417 | 2 | 0.0026 | 0.0059 | 0.0111 | 0.0165 | 0.0246 | 0.0328 | 23% |
| Lu–Tl | 3.420 | 2 | 0.0026 | 0.0059 | 0.0112 | 0.0166 | 0.0248 | 0.0330 | 23% |

Where a shell is narrow, a measurement sees its thermal σ² and the static variance of its lengths added together. By kind, and split at any gap of over 0.2 Å, these are:

| Pair | Contacts in the primitive cell | Mean length (Å) | Static variance (Å²) | Thermal σ² at 20 K (Å²) | At 300 K | Range of lengths (Å) | Range of σ² at 300 K |
| --- | --- | --- | --- | --- | --- | --- | --- |
| Nb–Nb | 44 | 3.072 | 0.0639 | 0.0030 | 0.0127 | 2.799 to 3.385 | 0.0074 to 0.0285 |
| Lu–Nb from 3.06 Å | 16 | 3.104 | 0.0005 | 0.0025 | 0.0103 | 3.063 to 3.120 | 0.0089 to 0.0110 |
| Lu–Nb from 3.45 Å | 4 | 3.472 | 0.0002 | 0.0026 | 0.0119 | 3.454 to 3.489 | 0.0117 to 0.0122 |
| Lu–Lu | 184 | 3.410 | 0.0018 | 0.0022 | 0.0110 | 3.331 to 3.519 | 0.0100 to 0.0139 |
| Lu–Tl | 48 | 3.381 | 0.0004 | 0.0026 | 0.0169 | 3.344 to 3.420 | 0.0143 to 0.0199 |

### Pair distribution

Every pair within 13.5 Å adds a Gaussian of variance σ² at its distance. With ρᵢⱼ(r) the pairs of two elements per Å and per atom, each counted from both of its atoms, ρ the atoms per Å³ and w an element's weight, G(r) = Σ wᵢ·wⱼ·ρᵢⱼ(r)/(⟨w⟩²·r) − 4πr·ρ. Here ρ = 1/26.179. For X-rays w is taken as the atomic number, and for neutrons it is the natural element's scattering length in pymatgen's table. At 300 K, in 1/Å²:

| r (Å) | X-rays | neutrons |
| --- | --- | --- |
| 1.20 | −0.58 | −0.58 |
| 1.30 | −0.62 | −0.62 |
| 1.40 | −0.67 | −0.67 |
| 1.50 | −0.72 | −0.72 |
| 1.60 | −0.77 | −0.77 |
| 1.70 | −0.82 | −0.82 |
| 1.80 | −0.86 | −0.86 |
| 1.90 | −0.91 | −0.91 |
| 2.00 | −0.96 | −0.96 |
| 2.10 | −1.01 | −1.01 |
| 2.20 | −1.06 | −1.06 |
| 2.30 | −1.10 | −1.10 |
| 2.40 | −1.15 | −1.15 |
| 2.50 | −1.20 | −1.19 |
| 2.60 | −1.21 | −1.14 |
| 2.70 | −1.10 | −0.82 |
| 2.80 | −0.91 | −0.29 |
| 2.90 | −0.86 | −0.16 |
| 3.00 | −0.83 | −0.35 |
| 3.10 | −0.38 | −0.01 |
| 3.20 | 1.56 | 1.61 |
| 3.30 | 6.67 | 6.06 |
| 3.40 | 10.01 | 8.99 |
| 3.50 | 6.15 | 5.44 |
| 3.60 | 0.96 | 0.72 |
| 3.70 | −1.27 | −1.30 |
| 3.80 | −1.77 | −1.77 |
| 3.90 | −1.87 | −1.87 |
| 4.00 | −1.92 | −1.92 |
| 4.10 | −1.96 | −1.96 |
| 4.20 | −1.99 | −1.98 |
| 4.30 | −2.01 | −1.98 |
| 4.40 | −1.97 | −1.90 |
| 4.50 | −1.67 | −1.51 |
| 4.60 | −0.76 | −0.53 |
| 4.70 | 0.77 | 0.94 |
| 4.80 | 1.56 | 1.65 |
| 4.90 | 0.53 | 0.53 |
| 5.00 | −1.04 | −1.06 |
| 5.10 | −1.94 | −1.90 |
| 5.20 | −2.28 | −2.17 |
| 5.30 | −2.37 | −2.19 |
| 5.40 | −2.22 | −1.85 |
| 5.50 | −1.64 | −0.87 |
| 5.60 | −0.28 | 0.72 |
| 5.70 | 2.61 | 3.11 |
| 5.80 | 6.85 | 6.38 |
| 5.90 | 8.53 | 7.48 |
| 6.00 | 5.07 | 4.21 |
| 6.10 | 0.40 | 0.01 |
| 6.20 | −2.04 | −2.10 |
| 6.30 | −2.69 | −2.61 |
| 6.40 | −2.69 | −2.55 |
| 6.50 | −2.32 | −2.18 |
| 6.60 | −1.19 | −1.18 |
| 6.70 | 0.64 | 0.43 |
| 6.80 | 1.48 | 1.14 |
| 6.90 | 0.28 | 0.03 |
| 7.00 | −1.55 | −1.58 |
| 7.10 | −2.65 | −2.48 |
| 7.20 | −2.77 | −2.43 |
| 7.30 | −1.70 | −1.16 |
| 7.40 | 0.90 | 1.42 |
| 7.50 | 4.02 | 4.13 |
| 7.60 | 4.80 | 4.50 |
| 7.70 | 2.32 | 1.94 |
| 7.80 | −0.64 | −0.83 |
| 7.90 | −2.23 | −2.18 |
| 8.00 | −2.70 | −2.43 |

### Kinetic energies and isotopes

An atom's kinetic energy K is half of its share of every mode's energy, and its mean force constant is its mass times its mean square angular frequency. K exceeds the classical 3kT/2 by an amount that, when hot, goes as the force constant over the mass, so among one element's sites the stiffest draws the heavy isotopes most. Modes too soft to count elsewhere are given their classical energy here. For a nominal isotope one unit heavier than the element's mean mass m, whether or not it has one, ln β = (K/kT − 3/2)/(m + 1), to first order in the mass. For the first site below at 300 K that is (39.828/25.852 − 1.5)/(92.91 + 1) = 0.43×10⁻³. Between two phases at equilibrium the difference of their 1000 ln β is the vibrational part of the fractionation, per thousand. In the heaviest elements the nucleus's size matters more.

| Element | Atoms | Nearest neighbour (Å) | K at 20 K (meV) | K at 300 K | K at 600 K | Force constant (N/m) | 1000 ln β at 300 K | At 600 K |
| --- | --- | --- | --- | --- | --- | --- | --- | --- |
| Nb | 1 | 2.819 | 10.396 | 39.828 | 78.084 | 78 | 0.43 | 0.11 |
| Nb | 1 | 2.799 | 13.526 | 40.436 | 78.391 | 123 | 0.68 | 0.17 |
| Nb | 1 | 2.819 | 13.549 | 40.446 | 78.397 | 124 | 0.69 | 0.17 |
| Nb | 1 | 2.799 | 10.504 | 39.856 | 78.098 | 80 | 0.44 | 0.11 |
| Nb | 1 | 2.815 | 10.402 | 39.829 | 78.085 | 78 | 0.43 | 0.11 |
| Nb | 1 | 2.802 | 13.535 | 40.438 | 78.392 | 124 | 0.68 | 0.17 |
| Nb | 1 | 2.815 | 13.452 | 40.420 | 78.383 | 122 | 0.68 | 0.17 |
| Nb | 1 | 2.844 | 10.800 | 39.894 | 78.117 | 83 | 0.46 | 0.12 |
| Lu | 1 | 3.384 | 7.722 | 39.313 | 77.824 | 75 | 0.12 | 0.03 |
| Lu | 1 | 3.113 | 8.319 | 39.414 | 77.875 | 89 | 0.14 | 0.04 |
| Lu | 1 | 3.069 | 8.636 | 39.480 | 77.908 | 98 | 0.15 | 0.04 |
| Lu | 1 | 3.384 | 7.930 | 39.343 | 77.839 | 79 | 0.12 | 0.03 |
| Lu | 1 | 3.384 | 7.729 | 39.315 | 77.825 | 75 | 0.12 | 0.03 |
| Lu | 1 | 3.385 | 8.086 | 39.363 | 77.849 | 81 | 0.13 | 0.03 |
| Lu | 1 | 3.336 | 8.090 | 39.373 | 77.854 | 83 | 0.13 | 0.03 |
| Lu | 1 | 3.346 | 8.014 | 39.361 | 77.848 | 81 | 0.13 | 0.03 |
| Lu | 1 | 3.384 | 7.695 | 39.310 | 77.823 | 74 | 0.12 | 0.03 |
| Lu | 1 | 3.344 | 8.024 | 39.362 | 77.849 | 81 | 0.13 | 0.03 |
| Lu | 1 | 3.371 | 7.744 | 39.324 | 77.830 | 76 | 0.12 | 0.03 |
| Lu | 1 | 3.385 | 8.072 | 39.360 | 77.848 | 81 | 0.13 | 0.03 |
| Lu | 1 | 3.376 | 7.749 | 39.325 | 77.830 | 76 | 0.12 | 0.03 |
| Lu | 1 | 3.385 | 8.076 | 39.361 | 77.848 | 81 | 0.13 | 0.03 |
| Lu | 1 | 3.375 | 7.748 | 39.325 | 77.830 | 76 | 0.12 | 0.03 |
| Lu | 1 | 3.347 | 8.023 | 39.362 | 77.849 | 81 | 0.13 | 0.03 |
| Lu | 1 | 3.384 | 7.722 | 39.313 | 77.824 | 75 | 0.12 | 0.03 |
| Lu | 1 | 3.116 | 8.299 | 39.411 | 77.874 | 88 | 0.14 | 0.03 |
| Lu | 1 | 3.347 | 7.214 | 39.269 | 77.802 | 68 | 0.11 | 0.03 |
| Lu | 1 | 3.063 | 8.630 | 39.480 | 77.908 | 98 | 0.15 | 0.04 |
| Lu | 1 | 3.384 | 7.939 | 39.344 | 77.840 | 79 | 0.12 | 0.03 |
| Lu | 1 | 3.336 | 7.155 | 39.263 | 77.799 | 68 | 0.11 | 0.03 |
| Lu | 1 | 3.384 | 7.728 | 39.315 | 77.825 | 75 | 0.12 | 0.03 |
| Lu | 1 | 3.385 | 7.846 | 39.331 | 77.833 | 77 | 0.12 | 0.03 |
| Lu | 1 | 3.331 | 7.996 | 39.363 | 77.849 | 81 | 0.13 | 0.03 |
| Lu | 1 | 3.333 | 7.919 | 39.351 | 77.843 | 80 | 0.13 | 0.03 |
| Lu | 1 | 3.384 | 7.694 | 39.310 | 77.823 | 74 | 0.12 | 0.03 |
| Lu | 1 | 3.376 | 7.280 | 39.278 | 77.807 | 70 | 0.11 | 0.03 |
| Lu | 1 | 3.331 | 7.906 | 39.350 | 77.843 | 80 | 0.13 | 0.03 |
| Lu | 1 | 3.379 | 7.726 | 39.322 | 77.829 | 76 | 0.12 | 0.03 |
| Lu | 1 | 3.385 | 7.845 | 39.331 | 77.833 | 77 | 0.12 | 0.03 |
| Lu | 1 | 3.376 | 7.747 | 39.324 | 77.830 | 76 | 0.12 | 0.03 |
| Lu | 1 | 3.347 | 7.157 | 39.262 | 77.799 | 67 | 0.11 | 0.03 |
| Lu | 1 | 3.385 | 7.842 | 39.330 | 77.833 | 77 | 0.12 | 0.03 |
| Lu | 1 | 3.376 | 7.746 | 39.324 | 77.830 | 76 | 0.12 | 0.03 |
| Lu | 1 | 3.333 | 7.932 | 39.353 | 77.844 | 80 | 0.13 | 0.03 |
| Tl | 1 | 3.350 | 6.207 | 39.105 | 77.720 | 53 | 0.06 | 0.02 |
| Tl | 1 | 3.346 | 6.238 | 39.109 | 77.722 | 54 | 0.06 | 0.02 |
| Tl | 1 | 3.375 | 6.214 | 39.105 | 77.720 | 53 | 0.06 | 0.02 |
| Tl | 1 | 3.344 | 6.204 | 39.104 | 77.719 | 53 | 0.06 | 0.02 |

## Limits

As a test, six supercells were drawn from the harmonic phonons' own distribution of displacements, with zero-point motion. This is the rms force that the harmonic constants miss in them, as a share of the whole, at the first of 100, 300 and 600 K where it passes 40%. The test's supercell is smaller than the phonons', and has harmonic constants of its own. A large share need not shift an element's mean frequency much.

| T (K) | All atoms of ordering F3-1 | Nb | Lu | Tl |
| --- | --- | --- | --- | --- |
| 600 | 33% | 43% | 27% | 37% |

| T (K) | All atoms of ordering F3-153 | Lu | Tl | Nb |
| --- | --- | --- | --- | --- |
| 600 | 34% | 27% | 34% | 44% |

The motion is harmonic, so the peaks are symmetric. These values have no error bar of their own. For Nb in ordering F3-1 43% of the rms force isn't harmonic at 600 K, so that element's motion is rough from there. For Nb in ordering F3-153 44% of the rms force isn't harmonic at 600 K, so that element's motion is rough from there.
